# Inelastic neutron scattering: BaEuZnBr6, polymorph S267

The nominal charges in BaEuZnBr6 are Ba +2, Eu +2, Zn +2 and Br -1.

The phonons here are calculated in the learned interatomic potential that was used for the structure search.

A neutron that creates a phonon loses that phonon's energy, so the scattering at each momentum transfer Q maps the spectrum. For one mode of angular frequency ω and eigenvector e, the strength is |Σ b·exp(−Q·U·Q/2)·(Q·e)/√m|²·(n + 1)·ħ/(2ω). Σ runs over the primitive cell's N atoms, b is the natural element's coherent scattering length in pymatgen's table, U the atom's mean square displacement, m its mass and n the mode's occupation. The dynamical matrix is taken at Q with the atoms' positions in its phases, so e already holds the phase factor through which the atoms interfere. S(Q, E) is the sum of the strengths in an energy bin, averaged over the directions of Q, and divided by N and by the bin's width. Modes under 0.1 THz are left out.

## Polymorph S267

The phonons are the learned potential's, from a supercell of 1170 atoms. In each of 40 shells of Q, 0.25 1/Å thick, 100 vectors were drawn at random. The table gives S(Q, E) in thousandths of fm² per meV and atom, averaged over ranges of Q in 1/Å. Empty rows are skipped. Below the optical modes the scattering comes from few of the vectors, and is the least sure. Warming fills the low modes, but its thermal factor also weakens every one-phonon line, so the warm spectrum can lie under the cold one at high energies.

| Energy (meV) | 20 K, Q 0 to 2 | 20 K, Q 2 to 4 | 20 K, Q 4 to 6 | 20 K, Q 6 to 8 | 20 K, Q 8 to 10 | 300 K, Q 2 to 10 |
| --- | --- | --- | --- | --- | --- | --- |
| 0.0 to 0.8 | 3.3 | 28.2 | 66.8 | 11.4 | 23.9 | 205.6 |
| 0.8 to 1.6 | 2.3 | 39.9 | 129.9 | 210.1 | 306.3 | 665.7 |
| 1.6 to 2.4 | 5.5 | 64.8 | 108.8 | 166.3 | 455.5 | 575.2 |
| 2.4 to 3.2 | 12.7 | 122.1 | 272.3 | 513.7 | 715.0 | 930.6 |
| 3.2 to 4.0 | 11.6 | 132.2 | 312.5 | 578.9 | 853.9 | 969.8 |
| 4.0 to 4.8 | 14.1 | 142.0 | 345.8 | 649.6 | 916.1 | 936.8 |
| 4.8 to 5.6 | 11.7 | 116.7 | 283.3 | 502.0 | 761.7 | 681.3 |
| 5.6 to 6.4 | 12.8 | 117.2 | 268.9 | 492.6 | 743.4 | 620.3 |
| 6.4 to 7.1 | 8.7 | 90.7 | 227.6 | 386.8 | 609.8 | 446.8 |
| 7.1 to 7.9 | 6.7 | 65.6 | 171.0 | 283.8 | 451.7 | 312.0 |
| 7.9 to 8.7 | 5.9 | 52.4 | 123.7 | 235.6 | 336.9 | 225.5 |
| 8.7 to 9.5 | 8.7 | 68.8 | 175.6 | 313.9 | 461.6 | 286.1 |
| 9.5 to 10.3 | 9.2 | 71.4 | 172.2 | 319.0 | 480.0 | 281.0 |
| 10.3 to 11.1 | 7.7 | 58.5 | 143.9 | 257.3 | 390.8 | 220.0 |
| 11.1 to 11.9 | 7.5 | 48.3 | 129.8 | 233.4 | 360.5 | 186.9 |
| 11.9 to 12.7 | 6.4 | 47.3 | 115.6 | 204.5 | 313.1 | 160.9 |
| 12.7 to 13.5 | 6.2 | 40.7 | 115.9 | 195.6 | 274.6 | 143.8 |
| 13.5 to 14.3 | 5.7 | 36.8 | 100.6 | 175.2 | 247.7 | 124.9 |
| 14.3 to 15.1 | 5.3 | 32.4 | 84.8 | 149.0 | 221.4 | 105.1 |
| 15.1 to 15.9 | 4.4 | 26.3 | 68.7 | 122.5 | 173.5 | 82.1 |
| 15.9 to 16.7 | 3.3 | 18.0 | 47.6 | 87.5 | 126.9 | 53.4 |
| 16.7 to 17.5 | 2.3 | 12.8 | 36.2 | 66.8 | 93.9 | 39.6 |
| 17.5 to 18.3 | 0.6 | 2.7 | 8.3 | 13.3 | 22.4 | 8.6 |
| 19.1 to 19.8 | 3.6 | 18.1 | 44.9 | 87.7 | 131.7 | 44.5 |
| 19.8 to 20.6 | 0.9 | 4.4 | 10.9 | 19.6 | 23.9 | 9.7 |
| 20.6 to 21.4 | 0.1 | 0.6 | 1.4 | 2.7 | 2.5 | 1.3 |
| 22.2 to 23.0 | 3.5 | 21.0 | 58.4 | 108.2 | 153.1 | 52.5 |
| 23.0 to 23.8 | 0.3 | 1.3 | 2.9 | 5.2 | 6.5 | 2.4 |
| 23.8 to 24.6 | 1.8 | 8.0 | 22.3 | 41.1 | 61.0 | 18.5 |
| 25.4 to 26.2 | 1.9 | 8.9 | 22.1 | 46.4 | 66.4 | 20.4 |
| 27.0 to 27.8 | 2.4 | 8.2 | 26.0 | 46.8 | 72.2 | 20.9 |
| 27.8 to 28.6 | 2.0 | 6.6 | 21.8 | 40.0 | 65.1 | 17.5 |
| 28.6 to 29.4 | 1.4 | 5.0 | 16.3 | 29.1 | 41.9 | 12.1 |
| 29.4 to 30.2 | 1.4 | 4.8 | 17.0 | 29.1 | 41.1 | 12.4 |
| 30.2 to 31.0 | 0.4 | 1.6 | 4.3 | 7.8 | 13.8 | 3.5 |

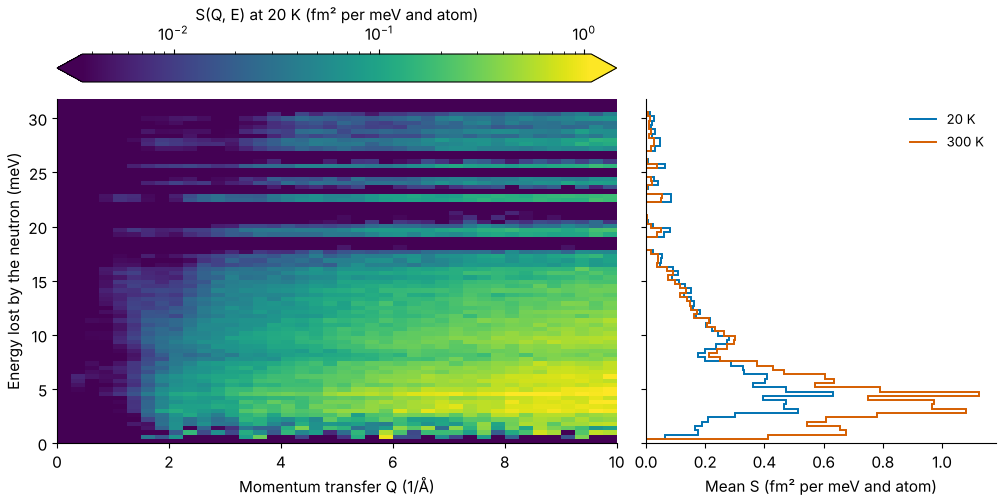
The coherent one-phonon scattering by a powder of S267 at 20 K (left, on a logarithmic scale), and its mean over Q from 2 to 10 1/Å at two temperatures (right). The speckle comes from sampling 100 vectors in each shell of Q.

These are the peaks of the mean spectrum at 20 K. A peak is a bin, 0.40 meV wide, that stands over three combined standard errors above the dip between it and any higher one. The search starts after the first bin that lies wholly above 0.1 THz, and at most the ten highest are listed.

| Energy (meV) | THz | S (fm² per meV and atom) | Standard error of S over ten batches of directions |
| --- | --- | --- | --- |
| 3.0 | 0.72 | 0.5122 | ±0.0203 |
| 4.6 | 1.10 | 0.6322 | ±0.0091 |
| 6.2 | 1.49 | 0.4100 | ±0.0067 |
| 9.7 | 2.35 | 0.2795 | ±0.0060 |
| 14.1 | 3.41 | 0.1535 | ±0.0022 |
| 15.7 | 3.79 | 0.1070 | ±0.0020 |
| 19.7 | 4.75 | 0.0821 | ±0.0028 |
| 22.8 | 5.52 | 0.0856 | ±0.0012 |
| 25.6 | 6.19 | 0.0640 | ±0.0019 |
| 28.0 | 6.77 | 0.0478 | ±0.0013 |

## Limits

As a test, six supercells were drawn from the harmonic phonons' own distribution of displacements, with zero-point motion. This is the rms force that the harmonic constants miss in them, as a share of the whole, at the first of 100, 300 and 600 K where it passes 40%. The test's supercell is smaller than the phonons', and has harmonic constants of its own. A large share need not shift an element's mean frequency much.

| T (K) | All atoms of S267 | Zn | Br | Ba | Eu |
| --- | --- | --- | --- | --- | --- |
| 600 | 44% | 41% | 44% | 46% | 49% |

The bars cover the sampling alone. Incoherent scattering, absorption, scattering by several phonons and the modes' widths are left out, as is which Q and E an instrument can reach. In S267 44% of the rms force at 600 K isn't harmonic, so its values at that temperature and above are rough. No separate long-range electric term is added to the phonons, so the splitting of longitudinal from transverse optical modes is missing at Γ and rough near it. Neutrons are strongly absorbed by natural Eu, and that absorption is left out. The potential has no spins, and magnetic scattering is left out. The scattering length of Eu is complex and depends on energy, and one real number is used for it.
